# Thermoelectric transport: Y3Ga5B8O24, polymorph F2

The bands are VASP's, in r²SCAN, with a Hubbard U where the polymorph has one.

The nominal charges in Y3Ga5B8O24 are Y +3, Ga +3, B +3 and O -2.

## Thermoelectric transport in Y3Ga5B8O24 (F2)

The values are those of state F2-1, which stands for the polymorph. The bands, and any rates of scattering, are those of the calculation of the carriers.

### From the bands alone

The Seebeck coefficient S is the mean entropy that a carrier takes with it, over its charge. It depends on how the time between collisions changes with energy, and not on its size, so with few carriers, all of one kind, the bands nearly settle it. Rigid bands are filled to each doping. Two simple models show how much it hangs on the scattering: one time for all carriers, and a rate in proportion to the density of states, as sound waves give. σ/τ is the conductivity for each second of that one time. A mean S is tr(σS)/tr σ, in which each direction counts by its conductivity, so off-diagonal terms can put it outside the three entries shown. The second model's rate can turn the sign of S, which is that model's doing and no prediction. Where heat excites about as many carriers as the doping gives, electrons and holes cancel in S, which then hangs on the gap and on the ratio of their times.

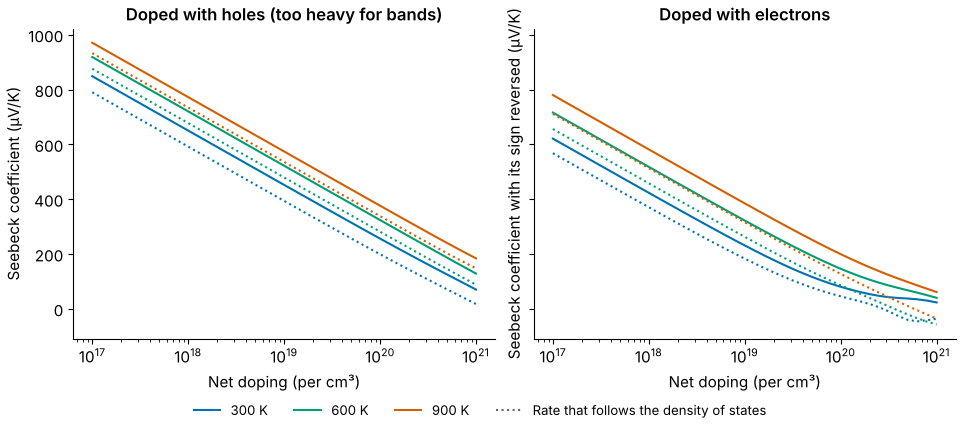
The Seebeck coefficient of Y3Ga5B8O24 (F2) from its bands alone, for grains side by side. Solid lines give every carrier the same time between collisions, and dotted ones a rate of scattering in proportion to the density of states. Where the carriers are too heavy for bands, the values are only formal.

With holes, which are too heavy for band transport, so that these are formal values, BoltzTraP2's sums give the following, with S in μV/K:

| T (K) | Net doping per cm³ | Fermi level into the band (eV) | S xx | S yy | S zz | Mean S | Mean S in the second model | σ/τ (S/(m s)) |
| --- | --- | --- | --- | --- | --- | --- | --- | --- |
| 300 | 10¹⁷ | −0.200 | +845 | +852 | +840 | +849 | +790 | 6.98×10¹⁴ |
| 300 | 3×10¹⁷ | −0.171 | +751 | +757 | +745 | +754 | +695 | 2.09×10¹⁵ |
| 300 | 10¹⁸ | −0.140 | +647 | +653 | +641 | +650 | +592 | 6.98×10¹⁵ |
| 300 | 3×10¹⁸ | −0.112 | +552 | +559 | +547 | +556 | +497 | 2.09×10¹⁶ |
| 300 | 10¹⁹ | −0.080 | +449 | +455 | +443 | +452 | +394 | 6.95×10¹⁶ |
| 300 | 3×10¹⁹ | −0.051 | +355 | +361 | +349 | +358 | +300 | 2.06×10¹⁷ |
| 300 | 10²⁰ | −0.018 | +253 | +259 | +247 | +256 | +199 | 6.65×10¹⁷ |
| 300 | 3×10²⁰ | +0.016 | +164 | +168 | +157 | +166 | +111 | 1.81×10¹⁸ |
| 300 | 10²¹ | +0.064 | +73 | +72 | +62 | +70 | +17 | 4.31×10¹⁸ |
| 600 | 10¹⁷ | −0.468 | +935 | +914 | +926 | +919 | +876 | 3.36×10¹⁴ |
| 600 | 3×10¹⁷ | −0.411 | +840 | +820 | +831 | +824 | +781 | 1.01×10¹⁵ |
| 600 | 10¹⁸ | −0.349 | +737 | +716 | +728 | +720 | +678 | 3.36×10¹⁵ |
| 600 | 3×10¹⁸ | −0.292 | +642 | +621 | +633 | +626 | +583 | 1.01×10¹⁶ |
| 600 | 10¹⁹ | −0.230 | +538 | +517 | +529 | +522 | +479 | 3.35×10¹⁶ |
| 600 | 3×10¹⁹ | −0.173 | +444 | +423 | +435 | +427 | +385 | 9.99×10¹⁶ |
| 600 | 10²⁰ | −0.109 | +341 | +319 | +332 | +324 | +281 | 3.25×10¹⁷ |
| 600 | 3×10²⁰ | −0.049 | +249 | +224 | +240 | +230 | +188 | 9.14×10¹⁷ |
| 600 | 10²¹ | +0.023 | +155 | +119 | +146 | +129 | +88 | 2.44×10¹⁸ |
| 900 | 10¹⁷ | −0.756 | +1005 | +954 | +998 | +971 | +933 | 2.10×10¹⁴ |
| 900 | 3×10¹⁷ | −0.670 | +911 | +860 | +903 | +876 | +838 | 6.30×10¹⁴ |
| 900 | 10¹⁸ | −0.577 | +807 | +756 | +799 | +772 | +734 | 2.10×10¹⁵ |
| 900 | 3×10¹⁸ | −0.492 | +712 | +661 | +704 | +678 | +640 | 6.29×10¹⁵ |
| 900 | 10¹⁹ | −0.398 | +609 | +557 | +601 | +574 | +536 | 2.09×10¹⁶ |
| 900 | 3×10¹⁹ | −0.313 | +514 | +463 | +506 | +480 | +442 | 6.26×10¹⁶ |
| 900 | 10²⁰ | −0.218 | +411 | +359 | +404 | +376 | +338 | 2.05×10¹⁷ |
| 900 | 3×10²⁰ | −0.131 | +319 | +264 | +311 | +283 | +245 | 5.91×10¹⁷ |
| 900 | 10²¹ | −0.028 | +224 | +161 | +217 | +184 | +148 | 1.71×10¹⁸ |

With four different tenths of the k-points left out of the fit, the mean S at 300 K and 10¹⁹ holes per cm³ is +448.5, +452.1, +451.5 and +450.4.

With electrons, BoltzTraP2's sums give the following, with S in μV/K:

| T (K) | Net doping per cm³ | Fermi level into the band (eV) | S xx | S yy | S zz | Mean S | Mean S in the second model | σ/τ (S/(m s)) |
| --- | --- | --- | --- | --- | --- | --- | --- | --- |
| 300 | 10¹⁷ | −0.122 | −619 | −622 | −622 | −621 | −568 | 4.65×10¹⁵ |
| 300 | 3×10¹⁷ | −0.094 | −524 | −528 | −527 | −526 | −473 | 1.39×10¹⁶ |
| 300 | 10¹⁸ | −0.062 | −421 | −425 | −424 | −423 | −370 | 4.64×10¹⁶ |
| 300 | 3×10¹⁸ | −0.032 | −328 | −331 | −331 | −330 | −278 | 1.39×10¹⁷ |
| 300 | 10¹⁹ | +0.005 | −229 | −233 | −232 | −231 | −183 | 4.60×10¹⁷ |
| 300 | 3×10¹⁹ | +0.048 | −146 | −151 | −150 | −149 | −107 | 1.35×10¹⁸ |
| 300 | 10²⁰ | +0.123 | −75 | −83 | −82 | −80 | −45 | 4.22×10¹⁸ |
| 300 | 3×10²⁰ | +0.239 | −26 | −51 | −45 | −43 | +6 | 1.06×10¹⁹ |
| 300 | 10²¹ | +0.369 | +2 | −28 | −21 | −23 | +36 | 2.03×10¹⁹ |
| 600 | 10¹⁷ | −0.303 | −706 | −722 | −718 | −716 | −656 | 4.18×10¹⁵ |
| 600 | 3×10¹⁷ | −0.246 | −611 | −627 | −624 | −621 | −561 | 1.25×10¹⁶ |
| 600 | 10¹⁸ | −0.183 | −507 | −524 | −520 | −518 | −458 | 4.18×10¹⁶ |
| 600 | 3×10¹⁸ | −0.125 | −413 | −430 | −426 | −424 | −364 | 1.25×10¹⁷ |
| 600 | 10¹⁹ | −0.060 | −311 | −328 | −324 | −322 | −262 | 4.14×10¹⁷ |
| 600 | 3×10¹⁹ | +0.006 | −221 | −239 | −235 | −233 | −174 | 1.22×10¹⁸ |
| 600 | 10²⁰ | +0.096 | −130 | −154 | −149 | −146 | −86 | 3.76×10¹⁸ |
| 600 | 3×10²⁰ | +0.207 | −62 | −98 | −90 | −87 | −13 | 9.11×10¹⁸ |
| 600 | 10²¹ | +0.342 | −21 | −43 | −42 | −40 | +57 | 1.72×10¹⁹ |
| 900 | 10¹⁷ | −0.518 | −763 | −788 | −783 | −780 | −711 | 3.28×10¹⁵ |
| 900 | 3×10¹⁷ | −0.432 | −668 | −693 | −689 | −685 | −616 | 9.85×10¹⁵ |
| 900 | 10¹⁸ | −0.339 | −565 | −590 | −585 | −582 | −513 | 3.28×10¹⁶ |
| 900 | 3×10¹⁸ | −0.253 | −470 | −495 | −491 | −487 | −418 | 9.81×10¹⁶ |
| 900 | 10¹⁹ | −0.158 | −367 | −393 | −388 | −385 | −316 | 3.24×10¹⁷ |
| 900 | 3×10¹⁹ | −0.068 | −275 | −301 | −296 | −293 | −224 | 9.50×10¹⁷ |
| 900 | 10²⁰ | +0.041 | −180 | −208 | −203 | −199 | −127 | 2.92×10¹⁸ |
| 900 | 3×10²⁰ | +0.157 | −105 | −134 | −129 | −126 | −46 | 7.10×10¹⁸ |
| 900 | 10²¹ | +0.303 | −52 | −62 | −65 | −61 | +36 | 1.42×10¹⁹ |

With four different tenths of the k-points left out of the fit, the mean S at 300 K and 10¹⁹ electrons per cm³ is −231.4, −231.5, −231.3 and −231.5.

### Limits

The error bar on a Seebeck coefficient from the bands alone is its largest change when a tenth of the k-points is left out of the fit. That covers the sampling alone, and not the functional or the model. No power factor is given for holes. The holes' conductivity mass is over 3 electron masses, so they would go only about an atomic spacing between collisions, and band transport doesn't describe them. No power factor is given for electrons. It would need the static permittivity and the elastic constants of this cell from DFT. The holes are so heavy that they may hop, and the Seebeck coefficient of a band then doesn't apply. The bands are taken as rigid, and as they are at 0 K. Whether the crystal can be doped so far, or survives these temperatures, isn't decided here.
